# Isotope shifts of the vibrations: In2Ni3Si3, polymorph S1

The nominal charges in In2Ni3Si3 are In +3, Ni +2 and Si -4.

The modes are from r²SCAN+rVV10, in our DFT code. The log of the vibrations tells of the occupations.

Changing an isotope changes the masses and leaves the force constants alone, so the shifts show which atoms each line belongs to. The dynamical matrix was built again from the force constants that were calculated for the vibrations at Γ, with each of the elements below in turn given another mass, and modes were paired by the overlap of their eigenvectors. A star marks a pair whose squared overlap is under 0.7, where the new mass mixes neighbouring modes and the shift means little. The masses are physical constants.

| Element | Usual mass (amu) | Substituted mass (amu) |
| --- | --- | --- |
| Si | 28.085 | 29.974 |
| Ni | 58.693 | 61.928 |

| cm⁻¹ | Symmetry | Si's share (%), and shift with ³⁰Si (cm⁻¹) | Ni's share (%), and shift with ⁶²Ni (cm⁻¹) |
| --- | --- | --- | --- |
| 21.7 | Ag | 16, -0.12 | 34, -0.20 |
| 23.9 | Au | 5, -0.04 | 12, -0.08 |
| 24.5 | Au | 6, -0.05 | 13, -0.09 |
| 28.1 | Ag | 20, -0.19 | 43, -0.33 |
| 42.8 | Au | 8, -0.11 | 17, -0.20 |
| 46.3 | Au | 5, -0.07 | 11, -0.14 |
| 48.4 | Ag | 9, -0.15 | 22, -0.29 |
| 51.3 | Ag | 14, -0.24 | 34, -0.46 |
| 54.9 | Ag | 15, -0.29 | 37, -0.56 |
| 54.9 | Au | 8, -0.15 | 21, -0.31 |
| 59.1 | Ag | 8, -0.15 | 13, -0.20 |
| 63.3 | Au | 11, -0.23 | 31, -0.53 |
| 64.9 | Au | 11, -0.24 | 29, -0.51 |
| 71.7 | Ag | 17, -0.41 | 42, -0.83 |
| 81.8 | Ag | 21, -0.56 | 68, -1.51 |
| 83.5 | Ag | 8, -0.22 | 36, -0.87 |
| 83.7 | Au | 12, -0.33 | 47, -1.09 |
| 84.6 | Au | 10, -0.28 | 57, -1.28 |
| 90.4 | Ag | 7, -0.21 | 37, -0.86 |
| 98.6 | Au | 12, -0.40 | 57, -1.50 |
| 99.2 | Au | 9, -0.31 | 29, -0.83 |
| 101.5 | Ag | 9, -0.30 | 29, -0.83 |
| 101.7 | Au | 19, -0.66 | 49, -1.40 |
| 106.3 | Au | 6, -0.22 | 32, -0.86 |
| 106.8 | Ag | 5, -0.17 | 27, -0.75 |
| 109.1 | Au | 14, -0.50 | 29, -0.77 |
| 112.0 | Ag | 26, -0.99 | 58, -1.71 |
| 116.3 | Ag | 6, -0.22 | 23, -0.78 |
| 119.5 | Ag | 4, -0.14 | 73, -2.48 |
| 121.5 | Au | 6, -0.25 | 92, -2.96 |
| 123.9 | Ag | 5, -0.22 | 19, -0.67* |
| 124.3 | Ag | 6, -0.24 | 41, -1.19* |
| 126.4 | Ag | 10, -0.44 | 12, -0.41 |
| 126.8 | Au | 8, -0.34 | 77, -2.70 |
| 130.6 | Au | 8, -0.35 | 46, -1.57 |
| 132.9 | Ag | 6, -0.26 | 71, -2.49 |
| 137.5 | Au | 4, -0.18 | 25, -0.85 |
| 138.6 | Ag | 5, -0.25 | 42, -1.97 |
| 140.8 | Ag | 4, -0.16 | 36, -0.81 |
| 151.8 | Au | 18, -0.97 | 67, -2.78 |
| 153.4 | Au | 19, -0.94 | 41, -1.59 |
| 153.7 | Ag | 11, -0.57 | 39, -1.79 |
| 162.1 | Ag | 9, -0.48 | 53, -2.06 |
| 180.6 | Ag | 44, -2.74 | 42, -2.10 |
| 191.2 | Au | 41, -2.77 | 40, -2.16 |
| 194.6 | Au | 22, -1.49 | 77, -4.01 |
| 198.1 | Ag | 23, -1.56 | 76, -4.06 |
| 202.0 | Ag | 23, -1.59 | 76, -4.15 |
| 202.0 | Au | 24, -1.62 | 76, -4.13 |
| 213.6 | Ag | 35, -2.64 | 65, -3.95 |
| 213.9 | Au | 29, -2.22 | 70, -4.23 |
| 217.2 | Au | 36, -2.14 | 64, -3.38 |
| 217.5 | Ag | 32, -1.97 | 68, -3.64 |
| 231.3 | Au | 54, -4.01 | 45, -2.82 |
| 234.3 | Ag | 54, -4.01 | 45, -2.80 |
| 237.2 | Au | 25, -2.15 | 74, -4.68 |
| 239.8 | Ag | 20, -1.54 | 79, -4.97 |
| 250.2 | Au | 75, -5.92 | 21, -1.52 |
| 250.9 | Ag | 58, -4.83 | 40, -2.82 |
| 254.8 | Au | 64, -5.11 | 27, -1.73 |
| 256.8 | Ag | 80, -6.57 | 17, -1.22 |
| 259.3 | Au | 58, -5.05 | 41, -2.85 |
| 266.8 | Ag | 65, -5.69 | 31, -2.19 |
| 267.7 | Au | 72, -6.15 | 28, -1.93 |
| 269.4 | Ag | 71, -6.10 | 29, -1.99 |
| 280.8 | Ag | 73, -6.50 | 27, -2.00 |
| 281.1 | Au | 73, -6.51 | 27, -2.00 |
| 287.4 | Ag | 65, -5.90 | 35, -2.50 |
| 288.0 | Au | 57, -5.12 | 41, -2.97 |
| 292.4 | Au | 96, -8.93 | 4, -0.33 |
| 293.3 | Ag | 94, -8.65 | 6, -0.43 |
| 327.0 | Au | 77, -8.23 | 23, -2.02 |
| 328.1 | Ag | 76, -8.28 | 23, -2.13 |
| 335.0 | Au | 86, -8.86 | 14, -1.05 |
| 335.2 | Ag | 86, -8.73 | 14, -1.03 |
| 351.0 | Au | 81, -9.11 | 18, -1.67 |
| 352.6 | Ag | 80, -9.03 | 20, -1.84 |
| 352.8 | Au | 80, -8.95 | 20, -1.83 |
| 353.4 | Ag | 83, -9.25 | 17, -1.52 |
| 364.1 | Au | 75, -8.71 | 25, -2.40 |
| 364.4 | Ag | 75, -8.72 | 25, -2.41 |
| 368.2 | Au | 79, -9.31 | 20, -1.97 |
| 370.4 | Ag | 81, -9.53 | 19, -1.86 |
| 375.1 | Au | 79, -9.62 | 21, -2.40 |
| 375.4 | Ag | 81, -9.77 | 19, -2.17 |
| 377.5 | Au | 84, -10.06 | 16, -1.60 |
| 380.5 | Ag | 75, -9.41 | 24, -2.84 |
| 382.9 | Au | 95, -11.59 | 5, -0.48 |
| 382.9 | Ag | 95, -11.57 | 5, -0.49 |
| 391.0 | Ag | 75, -9.35 | 25, -2.53 |
| 391.2 | Au | 75, -9.36 | 25, -2.53 |
| 392.7 | Au | 12, -1.12 | 88, -8.67 |
| 393.1 | Ag | 16, -1.42 | 84, -7.79 |

For a small change of mass, or a mode that the element dominates, and unless the mode mixes with a near one of its own symmetry, a shift is close to ω[√(1 − s(1 − m/m′)) − 1], where m and m′ are the two masses and s is the element's share of the kinetic energy. That is exact for a diatomic molecule, and for any mode to first order in the change of mass. For the mode at 383 cm⁻¹ (Au) with ³⁰Si that is 382.9 × [√(1 − 0.950 × 0.0630) − 1] = -11.63 cm⁻¹, against -11.59 from the whole matrix. The shifts are harmonic, and leave out the change of volume and the disorder of a mixture of isotopes.

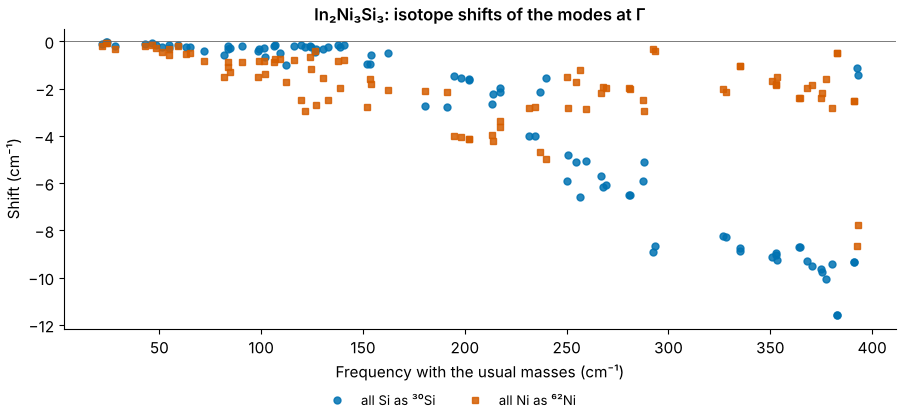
How far each real mode at Γ of polymorph S1 of In2Ni3Si3 moves when all atoms of one element are given another isotope's mass.
